# Inelastic neutron scattering: Er3Bi8Sb, polymorph F1

Er3Bi8Sb is treated as an alloy, with no charges.

The phonons here are calculated in the learned interatomic potential that was used for the structure search.

A neutron that creates a phonon loses that phonon's energy, so the scattering at each momentum transfer Q maps the spectrum. For one mode of angular frequency ω and eigenvector e, the strength is |Σ b·exp(−Q·U·Q/2)·(Q·e)/√m|²·(n + 1)·ħ/(2ω). Σ runs over the primitive cell's N atoms, b is the natural element's coherent scattering length in pymatgen's table, U the atom's mean square displacement, m its mass and n the mode's occupation. The dynamical matrix is taken at Q with the atoms' positions in its phases, so e already holds the phase factor through which the atoms interfere. S(Q, E) is the sum of the strengths in an energy bin, averaged over the directions of Q, and divided by N and by the bin's width. Modes under 0.1 THz are left out.

Polymorph F1 is an ensemble of orderings. This covers ordering F1-1 (Cm, 24 atoms) and ordering F1-9 (P1, 48 atoms), which stand for 81% and 19% of its weight at 300 K, each for itself and for any uncalculated orderings that are assigned to it.

## Ordering F1-1

The phonons are the learned potential's, from a supercell of 1248 atoms. In each of 40 shells of Q, 0.25 1/Å thick, 100 vectors were drawn at random. The table gives S(Q, E) in thousandths of fm² per meV and atom, averaged over ranges of Q in 1/Å. Empty rows are skipped. Below the optical modes the scattering comes from few of the vectors, and is the least sure. Warming fills the low modes, but its thermal factor also weakens every one-phonon line, so the warm spectrum can lie under the cold one at high energies.

| Energy (meV) | 20 K, Q 0 to 2 | 20 K, Q 2 to 4 | 20 K, Q 4 to 6 | 20 K, Q 6 to 8 | 20 K, Q 8 to 10 | 300 K, Q 2 to 10 |
| --- | --- | --- | --- | --- | --- | --- |
| 0.0 to 0.5 | 0.0 | 0.1 | 13.8 | 0.0 | 0.3 | 32.1 |
| 0.5 to 0.9 | 0.6 | 28.4 | 100.4 | 117.8 | 128.8 | 417.6 |
| 0.9 to 1.4 | 2.8 | 38.1 | 85.8 | 139.7 | 314.7 | 645.4 |
| 1.4 to 1.9 | 1.6 | 42.8 | 167.1 | 198.5 | 285.6 | 739.8 |
| 1.9 to 2.3 | 3.3 | 53.4 | 133.3 | 257.9 | 385.0 | 733.3 |
| 2.3 to 2.8 | 6.9 | 96.4 | 241.3 | 469.8 | 681.5 | 1122.2 |
| 2.8 to 3.3 | 6.7 | 86.8 | 242.4 | 426.2 | 594.5 | 1027.4 |
| 3.3 to 3.8 | 9.3 | 137.6 | 365.9 | 627.7 | 971.3 | 1538.8 |
| 3.8 to 4.2 | 7.6 | 104.2 | 277.6 | 521.0 | 785.2 | 1172.5 |
| 4.2 to 4.7 | 10.3 | 130.6 | 318.3 | 582.7 | 994.6 | 1321.5 |
| 4.7 to 5.2 | 10.4 | 110.4 | 293.2 | 560.0 | 859.5 | 1138.4 |
| 5.2 to 5.6 | 9.4 | 105.9 | 261.8 | 571.9 | 810.2 | 1062.6 |
| 5.6 to 6.1 | 11.6 | 104.3 | 306.2 | 555.9 | 850.9 | 1026.3 |
| 6.1 to 6.6 | 13.0 | 113.2 | 295.6 | 538.3 | 865.1 | 953.5 |
| 6.6 to 7.0 | 11.9 | 91.2 | 251.8 | 461.8 | 692.7 | 763.2 |
| 7.0 to 7.5 | 9.6 | 73.5 | 193.4 | 376.5 | 580.9 | 584.4 |
| 7.5 to 8.0 | 10.3 | 71.8 | 189.6 | 370.3 | 582.7 | 557.8 |
| 8.0 to 8.4 | 7.4 | 61.6 | 162.0 | 305.8 | 461.7 | 467.0 |
| 8.4 to 8.9 | 8.9 | 57.4 | 142.9 | 294.8 | 478.6 | 431.0 |
| 8.9 to 9.4 | 10.8 | 69.8 | 188.9 | 350.7 | 548.2 | 480.0 |
| 9.4 to 9.9 | 10.2 | 65.0 | 175.4 | 306.7 | 500.7 | 429.3 |
| 9.9 to 10.3 | 8.0 | 50.7 | 129.1 | 244.3 | 383.2 | 330.0 |
| 10.3 to 10.8 | 7.7 | 45.5 | 123.0 | 229.1 | 349.1 | 303.9 |
| 10.8 to 11.3 | 7.7 | 39.2 | 108.7 | 190.7 | 314.9 | 260.2 |
| 11.3 to 11.7 | 7.5 | 41.0 | 110.7 | 187.1 | 330.1 | 255.3 |
| 11.7 to 12.2 | 5.4 | 29.1 | 74.9 | 141.1 | 220.7 | 178.0 |
| 12.2 to 12.7 | 5.8 | 32.3 | 91.3 | 179.0 | 256.4 | 210.0 |
| 12.7 to 13.1 | 4.8 | 29.3 | 67.6 | 139.3 | 206.0 | 161.5 |
| 13.1 to 13.6 | 5.5 | 28.3 | 70.3 | 132.3 | 217.0 | 162.1 |
| 13.6 to 14.1 | 4.1 | 19.8 | 55.6 | 98.9 | 164.8 | 122.0 |
| 14.1 to 14.6 | 4.0 | 21.8 | 53.2 | 100.9 | 149.2 | 114.9 |
| 14.6 to 15.0 | 4.4 | 22.9 | 60.7 | 112.8 | 180.5 | 130.0 |
| 15.0 to 15.5 | 3.6 | 17.2 | 49.3 | 88.7 | 137.3 | 99.4 |
| 15.5 to 16.0 | 4.1 | 19.7 | 52.2 | 94.2 | 156.6 | 104.6 |
| 16.0 to 16.4 | 3.1 | 15.1 | 37.7 | 69.9 | 107.2 | 72.7 |
| 16.4 to 16.9 | 0.0 | 0.4 | 1.3 | 1.9 | 2.4 | 1.9 |
| 16.9 to 17.4 | 2.1 | 11.3 | 28.6 | 57.1 | 76.3 | 57.6 |
| 17.4 to 17.8 | 4.3 | 20.6 | 54.1 | 97.9 | 148.4 | 104.5 |
| 17.8 to 18.3 | 1.6 | 8.1 | 21.2 | 37.9 | 61.4 | 41.1 |

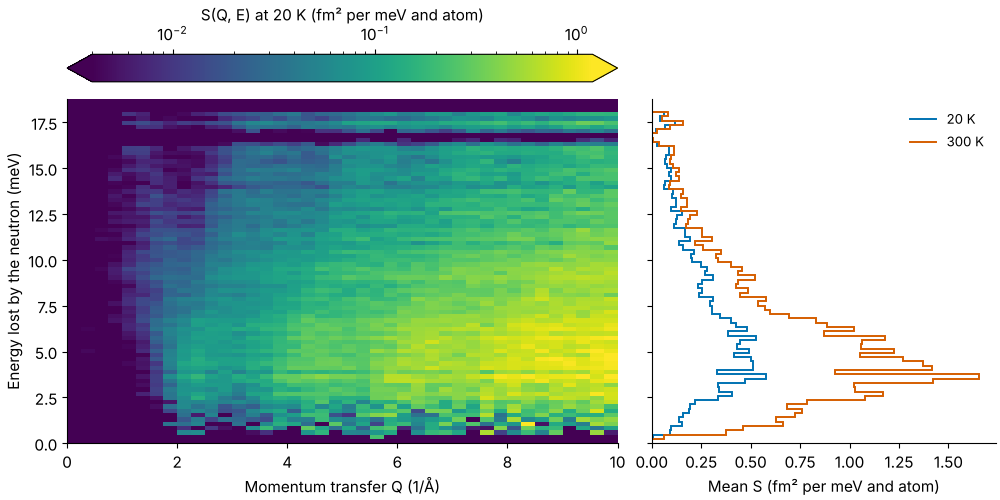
The coherent one-phonon scattering by a powder of ordering F1-1 at 20 K (left, on a logarithmic scale), and its mean over Q from 2 to 10 1/Å at two temperatures (right). The speckle comes from sampling 100 vectors in each shell of Q.

These are the peaks of the mean spectrum at 20 K. A peak is a bin, 0.23 meV wide, that stands over three combined standard errors above the dip between it and any higher one. The search starts after the first bin that lies wholly above 0.1 THz, and at most the ten highest are listed.

| Energy (meV) | THz | S (fm² per meV and atom) | Standard error of S over ten batches of directions |
| --- | --- | --- | --- |
| 3.6 | 0.88 | 0.5789 | ±0.0159 |
| 4.1 | 0.99 | 0.5141 | ±0.0157 |
| 5.0 | 1.22 | 0.4940 | ±0.0177 |
| 5.7 | 1.39 | 0.5249 | ±0.0126 |
| 6.2 | 1.50 | 0.4795 | ±0.0106 |
| 9.0 | 2.18 | 0.3094 | ±0.0070 |
| 11.1 | 2.70 | 0.1910 | ±0.0048 |
| 12.6 | 3.04 | 0.1523 | ±0.0033 |
| 13.3 | 3.21 | 0.1226 | ±0.0042 |
| 17.5 | 4.23 | 0.1196 | ±0.0022 |

## Ordering F1-9

The phonons are the learned potential's, from a supercell of 1440 atoms. In each of 40 shells of Q, 0.25 1/Å thick, 100 vectors were drawn at random. The table gives S(Q, E) in thousandths of fm² per meV and atom, averaged over ranges of Q in 1/Å. Empty rows are skipped. Below the optical modes the scattering comes from few of the vectors, and is the least sure. Warming fills the low modes, but its thermal factor also weakens every one-phonon line, so the warm spectrum can lie under the cold one at high energies.

| Energy (meV) | 20 K, Q 0 to 2 | 20 K, Q 2 to 4 | 20 K, Q 4 to 6 | 20 K, Q 6 to 8 | 20 K, Q 8 to 10 | 300 K, Q 2 to 10 |
| --- | --- | --- | --- | --- | --- | --- |
| 0.0 to 0.5 | 0.0 | 8.0 | 1.5 | 6.5 | 0.1 | 27.0 |
| 0.5 to 0.9 | 2.1 | 18.8 | 75.3 | 312.3 | 250.3 | 855.6 |
| 0.9 to 1.4 | 2.4 | 31.8 | 125.3 | 213.3 | 280.8 | 815.2 |
| 1.4 to 1.9 | 1.7 | 49.0 | 106.6 | 151.2 | 405.2 | 740.9 |
| 1.9 to 2.3 | 3.2 | 56.3 | 120.0 | 246.6 | 359.1 | 732.9 |
| 2.3 to 2.8 | 6.3 | 87.0 | 213.3 | 423.4 | 697.7 | 1091.9 |
| 2.8 to 3.3 | 6.0 | 85.7 | 227.9 | 423.5 | 649.4 | 1038.1 |
| 3.3 to 3.7 | 8.9 | 126.2 | 337.2 | 647.1 | 973.8 | 1506.3 |
| 3.7 to 4.2 | 7.5 | 90.9 | 243.9 | 456.2 | 735.9 | 1035.2 |
| 4.2 to 4.7 | 11.6 | 123.2 | 349.4 | 634.8 | 1030.9 | 1412.6 |
| 4.7 to 5.1 | 10.5 | 108.4 | 301.7 | 563.2 | 881.6 | 1181.2 |
| 5.1 to 5.6 | 10.3 | 109.8 | 285.9 | 514.8 | 844.8 | 1065.5 |
| 5.6 to 6.1 | 11.7 | 118.3 | 290.7 | 572.8 | 859.8 | 1055.6 |
| 6.1 to 6.5 | 13.0 | 109.2 | 286.8 | 557.5 | 829.2 | 938.0 |
| 6.5 to 7.0 | 10.6 | 95.1 | 251.7 | 460.5 | 729.4 | 781.1 |
| 7.0 to 7.5 | 8.8 | 77.9 | 196.0 | 380.8 | 618.8 | 618.7 |
| 7.5 to 7.9 | 10.0 | 76.1 | 215.0 | 380.1 | 580.3 | 588.6 |
| 7.9 to 8.4 | 8.4 | 62.9 | 169.4 | 315.6 | 498.1 | 491.1 |
| 8.4 to 8.9 | 7.4 | 51.9 | 144.2 | 272.3 | 422.2 | 411.0 |
| 8.9 to 9.3 | 10.3 | 69.7 | 185.7 | 355.2 | 517.4 | 481.0 |
| 9.3 to 9.8 | 10.9 | 66.5 | 171.4 | 328.8 | 507.3 | 435.9 |
| 9.8 to 10.3 | 7.7 | 52.6 | 139.3 | 252.6 | 400.4 | 345.5 |
| 10.3 to 10.7 | 8.0 | 50.0 | 124.0 | 243.1 | 368.3 | 317.9 |
| 10.7 to 11.2 | 6.3 | 33.8 | 90.3 | 174.5 | 269.5 | 226.5 |
| 11.2 to 11.7 | 6.6 | 36.0 | 99.3 | 197.8 | 278.7 | 239.8 |
| 11.7 to 12.1 | 6.0 | 32.2 | 86.0 | 161.3 | 242.5 | 201.8 |
| 12.1 to 12.6 | 5.5 | 29.1 | 76.4 | 139.0 | 232.2 | 178.5 |
| 12.6 to 13.1 | 5.7 | 30.7 | 81.1 | 147.8 | 245.8 | 185.3 |
| 13.1 to 13.5 | 5.2 | 26.1 | 67.3 | 121.9 | 201.9 | 151.6 |
| 13.5 to 14.0 | 4.4 | 21.9 | 61.7 | 108.2 | 174.2 | 131.0 |
| 14.0 to 14.5 | 4.8 | 22.8 | 61.9 | 113.5 | 183.1 | 132.8 |
| 14.5 to 14.9 | 4.0 | 21.0 | 54.8 | 101.9 | 146.7 | 112.8 |
| 14.9 to 15.4 | 5.2 | 26.7 | 68.4 | 124.1 | 186.6 | 138.7 |
| 15.4 to 15.9 | 4.7 | 22.1 | 56.4 | 99.7 | 160.5 | 110.8 |
| 15.9 to 16.3 | 3.9 | 19.1 | 49.0 | 90.5 | 132.2 | 94.3 |
| 16.3 to 16.8 | 1.4 | 6.9 | 17.9 | 30.7 | 53.9 | 35.2 |
| 16.8 to 17.3 | 1.6 | 8.4 | 21.0 | 39.2 | 63.6 | 43.1 |
| 17.3 to 17.8 | 3.5 | 17.5 | 45.9 | 80.3 | 129.4 | 88.4 |
| 17.8 to 18.2 | 1.0 | 4.9 | 13.3 | 22.6 | 36.2 | 24.8 |

These are the peaks of the mean spectrum at 20 K. A peak is a bin, 0.23 meV wide, that stands over three combined standard errors above the dip between it and any higher one. The search starts after the first bin that lies wholly above 0.1 THz, and at most the ten highest are listed.

| Energy (meV) | THz | S (fm² per meV and atom) | Standard error of S over ten batches of directions |
| --- | --- | --- | --- |
| 2.7 | 0.65 | 0.3856 | ±0.0169 |
| 3.6 | 0.88 | 0.6284 | ±0.0155 |
| 4.6 | 1.10 | 0.5517 | ±0.0181 |
| 5.7 | 1.38 | 0.5037 | ±0.0097 |
| 9.0 | 2.17 | 0.2891 | ±0.0064 |
| 10.4 | 2.51 | 0.2317 | ±0.0045 |
| 11.3 | 2.74 | 0.1560 | ±0.0038 |
| 13.0 | 3.13 | 0.1303 | ±0.0030 |
| 14.1 | 3.42 | 0.1066 | ±0.0037 |
| 15.3 | 3.70 | 0.1190 | ±0.0031 |

## Limits

As a test, six supercells were drawn from the harmonic phonons' own distribution of displacements, with zero-point motion. This is the rms force that the harmonic constants miss in them, as a share of the whole, at the first of 100, 300 and 600 K where it passes 40%. The test's supercell is smaller than the phonons', and has harmonic constants of its own. A large share need not shift an element's mean frequency much.

| T (K) | All atoms of ordering F1-1 | Sb | Er | Bi |
| --- | --- | --- | --- | --- |
| 600 | 41% | 31% | 32% | 46% |

| T (K) | All atoms of ordering F1-9 | Sb | Er | Bi |
| --- | --- | --- | --- | --- |
| 600 | 41% | 32% | 33% | 45% |

The bars cover the sampling alone. Incoherent scattering, absorption, scattering by several phonons and the modes' widths are left out, as is which Q and E an instrument can reach. With the force constants interpolated between the supercell's own wave vectors, ordering F1-1 has imaginary modes down to 0.15i THz, which are left out of any sum that meets them. At q = (−1/2, 1/2, 0) in the conventional cell's reciprocal axes, interpolation gives 0.15i THz, and a supercell that holds that wave vector gives 0.10i THz. That is too slight to show an instability. With the force constants interpolated between the supercell's own wave vectors, ordering F1-9 has imaginary modes down to 0.03i THz, which are left out of any sum that meets them. They may be artefacts of that interpolation. In ordering F1-1 41% of the rms force at 600 K isn't harmonic, so its values at that temperature and above are rough. In ordering F1-9 41% of the rms force at 600 K isn't harmonic, so its values at that temperature and above are rough.
